# X-ray absorption at the K edges: TlPPo3, polymorph S2

The nominal charges in TlPPo3 are Tl +1, P +5 and Po -2.

At a K edge an X-ray lifts a 1s electron into the empty states that have p character at the same atom. The edge's place follows the atom's charge, and its shape the neighbours' arrangement, so it is a fingerprint of the site that needs no long-range order. An electron-loss spectrum at small angles has the same shape.

The hole pulls those states down, so it is put in. For each absorbing site a supercell is converged in r²SCAN at a cutoff of 450 eV, with the atoms held and one electron taken from that atom's 1s shell. With that density held, many more bands are found on a mesh at least as fine, and VASP sums the dipole transitions into the imaginary permittivity ε₂. It prints that multiplied by the factor CH_AMPLIFICATION, and the cross-section is σ = ωε₂V/c, with V the supercell's volume.

A transition's energy is the cost of making the hole, plus the empty level's own energy, which in a metal is counted from the Fermi level. That holds a constant of the absorber's PAW file, so only differences between crystals have meaning. The absorbing atom can have a fuller PAW file than the others, with its hole or without, so one supercell's energy and count of electrons can differ from one absorbing element to the next. The holes are made on sites that are picked to differ in the ground state's core levels and in neighbours, and each stands for the sites that are most like it in both. Quadrupole transitions, spin–orbit coupling, vibrations, multiplets and the hole's lifetime are left out.

Polymorph S2 has the space group P1 and 40 atoms in its cell. Taken as metals: TlPPo3, TlPo, Po. Po is taken as a metal, but on this k-mesh has 0.42 eV between its filled and empty levels. Its zero, and any shift between it and another phase, is unsure by about that much, which ± leaves out.

For reference, TlPo, Po and P are relaxed in the same way and put through the same calculation. They made up the lowest mixture of competing phases at 0 K in the learned potential of the structure search. DFT may favour another mixture, so a sample that split could hold other phases, with other spectra.

## TlPPo3, polymorph S2

Within 0.02 Å its space group is P1, and its cell of 40 atoms has these vectors in Å, which fix x, y and z: a₁ = (6.4771, 0.0000, 0.0000); a₂ = (-3.1948, 13.2278, 0.0000); a₃ = (-0.2177, -2.3727, 16.1578). Each atom's number in VASP's tables for this cell (a supercell has its own), its site and its fractional coordinates are:

```
  1 P1    0.33423 0.85855 0.08624
  2 P2    0.60804 0.26413 0.00570
  3 P3    0.40436 0.35554 0.06700
  4 P4    0.54090 0.77241 0.02021
  5 P5    0.83781 0.85814 0.08469
  6 P6    0.10758 0.26389 0.00511
  7 P7    0.90789 0.36055 0.06097
  8 P8    0.03885 0.76437 0.02664
  9 Tl1   0.29516 0.05379 0.84799
 10 Tl2   0.92174 0.52386 0.93748
 11 Tl3   0.25186 0.11976 0.63968
 12 Tl4   0.96757 0.60717 0.16492
 13 Tl5   0.41511 0.63695 0.63791
 14 Tl6   0.44303 0.58729 0.27028
 15 Tl7   0.38588 0.55886 0.82829
 16 Tl8   0.71298 0.09716 0.26092
 17 Po1   0.01918 0.35793 0.43318
 18 Po2   0.65899 0.60371 0.45999
 19 Po3   0.43985 0.32568 0.23322
 20 Po4   0.64379 0.29291 0.83625
 21 Po5   0.71168 0.36515 0.65826
 22 Po6   0.47140 0.06351 0.05468
 23 Po7   0.80848 0.85576 0.45635
 24 Po8   0.42823 0.11353 0.44766
 25 Po9   0.81543 0.84194 0.25475
 26 Po10  0.50262 0.82891 0.85202
 27 Po11  0.97581 0.87358 0.67378
 28 Po12  0.87080 0.58562 0.74300
 29 Po13  0.51073 0.34477 0.43319
 30 Po14  0.14893 0.59806 0.44957
 31 Po15  0.95117 0.34862 0.23565
 32 Po16  0.14649 0.29887 0.83450
 33 Po17  0.21255 0.36449 0.65311
 34 Po18  0.97416 0.06539 0.04665
 35 Po19  0.30211 0.84165 0.45567
 36 Po20  0.92428 0.09337 0.46599
 37 Po21  0.31761 0.84669 0.25753
 38 Po22  0.99345 0.81185 0.85194
 39 Po23  0.48801 0.89414 0.67668
 40 Po24  0.47521 0.56894 0.04440
```

| Site | Atoms in the cell | Neighbours (within 1.2 times either atom's nearest, as they are or scaled by covalent radii, with no atom but hydrogen between; a cation among anions lists only those) |
| --- | --- | --- |
| P1 | 1 | 2 Po at 2.83–2.84 Å |
| P2 | 1 | 2 Po at 2.85–2.89 Å |
| P3 | 1 | 2 Po at 2.81–2.91 Å |
| P4 | 1 | 2 Po at 2.79–2.98 Å |
| P5 | 1 | 2 Po at 2.82–2.91 Å |
| P6 | 1 | 2 Po at 2.82–2.90 Å |
| P7 | 1 | 1 Po at 2.89 Å |
| P8 | 1 | 1 Po at 3.04 Å |
| Tl1 | 1 | 8 Po at 3.42–3.88 Å |
| Tl2 | 1 | 5 Po at 3.42–3.88 Å |
| Tl3 | 1 | 7 Po at 3.35–3.90 Å |
| Tl4 | 1 | 5 Po at 3.62–3.96 Å |
| Tl5 | 1 | 7 Po at 3.35–4.01 Å |
| Tl6 | 1 | 7 Po at 3.34–3.95 Å |
| Tl7 | 1 | 6 Po at 3.41–3.71 Å |
| Tl8 | 1 | 8 Po at 3.49–3.99 Å |
| Po1 | 1 | 4 Po at 3.15–3.26 Å; 2 Po at 3.62–3.77 Å |
| Po2 | 1 | 4 Po at 3.20–3.39 Å; 2 Tl at 3.34–3.35 Å |
| Po3 | 1 | 1 P at 2.81 Å; 3 Po at 3.25–3.26 Å; 1 Tl at 3.52 Å; 1 Tl at 3.99 Å |
| Po4 | 1 | 1 P at 2.85 Å; 3 Po at 3.20–3.24 Å; 2 Tl at 3.42–3.53 Å |
| Po5 | 1 | 4 Po at 3.06–3.25 Å; 1 Tl at 3.89 Å |
| Po6 | 1 | 2 P at 2.84–2.89 Å; 2 Po at 3.23–3.26 Å; 2 Tl at 3.52–3.62 Å |
| Po7 | 1 | 6 Po at 3.12–3.66 Å |
| Po8 | 1 | 4 Po at 3.11–3.62 Å; 2 Tl at 3.35–3.59 Å |
| Po9 | 1 | 1 P at 2.82 Å; 3 Po at 3.24–3.27 Å; 3 Tl at 3.67–3.77 Å |
| Po10 | 1 | 1 P at 2.98 Å; 3 Po at 3.12–3.25 Å; 2 Tl at 3.54–3.63 Å; 1 Tl at 4.01 Å |
| Po11 | 1 | 3 Po at 3.15–3.26 Å; 2 Tl at 3.53–3.73 Å; 1 Po at 3.66 Å |
| Po12 | 1 | 2 Po at 3.06–3.25 Å; 5 Tl at 3.41–3.90 Å |
| Po13 | 1 | 5 Po at 3.11–3.39 Å |
| Po14 | 1 | 4 Po at 3.15–3.29 Å; 2 Tl at 3.42–3.52 Å |
| Po15 | 1 | 1 P at 2.89 Å; 3 Po at 3.23–3.25 Å; 3 Tl at 3.49–3.95 Å |
| Po16 | 1 | 1 P at 2.90 Å; 3 Po at 3.22–3.24 Å; 4 Tl at 3.53–3.90 Å |
| Po17 | 1 | 3 Po at 3.22–3.25 Å; 3 Tl at 3.38–3.68 Å; 1 Po at 3.77 Å |
| Po18 | 1 | 2 P at 2.82–2.91 Å; 2 Po at 3.23–3.26 Å; 2 Tl at 3.88–3.92 Å |
| Po19 | 1 | 4 Po at 3.22–3.25 Å; 2 Po at 3.62–3.71 Å |
| Po20 | 1 | 4 Po at 3.12–3.62 Å; 2 Tl at 3.45–3.61 Å |
| Po21 | 1 | 1 P at 2.83 Å; 3 Po at 3.24–3.25 Å; 3 Tl at 3.62–3.84 Å |
| Po22 | 1 | 1 P at 3.04 Å; 4 Po at 3.15–3.25 Å; 1 Tl at 3.42 Å |
| Po23 | 1 | 3 Po at 3.12–3.26 Å; 3 Tl at 3.39–3.85 Å; 1 Po at 3.71 Å |
| Po24 | 1 | 2 P at 2.79–2.91 Å; 6 Tl at 3.53–3.96 Å |

Its holes are made in a supercell of 80 atoms, in which a hole's images lie at least 13.0 Å away. It has no gap, so the electron stays in the cell, at the Fermi level.

A hole in P5's 1s shell, on a 3×3×2 mesh. The settings with the hole are below, and then the last cycles without it and with it.

```
ENCUT = 450
LREAL = Auto
NBANDS = 244
ISMEAR = 0
SIGMA = 0.1
METAGGA = R2SCAN
ICORELEVEL = 2
CLNT = 1
CLN = 1
CLL = 0
CLZ = 1
NELECT = 417.0

       N       E                     dE             d eps       ncg     rms          rms(c)
DAV:   8    -0.385264775404E+04   -0.14711E-03   -0.17252E-03  7200   0.675E-02    0.244E-01
DAV:   9    -0.385264774177E+04    0.12271E-04   -0.75264E-05  3405   0.170E-02
   1 F= -.38526477E+04 E0= -.38525696E+04  d E =-.156302E+00
the core state eigenenergies are
   1-  1s  -2103.7262  2s   -173.2896  2p   -123.4960

       N       E                     dE             d eps       ncg     rms          rms(c)
DAV:  24    -0.378394602088E+04    0.88847E-04   -0.51315E-04  5805   0.281E-02    0.182E-01
DAV:  25    -0.378394603344E+04   -0.12553E-04   -0.41156E-05  3300   0.123E-02
   1 F= -.37839460E+04 E0= -.37838652E+04  d E =-.161734E+00
```

The transitions use 1800 bands on a 3×3×3 mesh, and are amplified 200000 times. These are VASP's rows round the strongest, with the energy in eV on its own scale and ε₂ along xx, yy and zz, cut of the off-diagonal columns, which aren't used:

```
   2090.160650051570      0.267323897314      0.449388942561      0.276966105826
   2090.182259957725      0.249014974432      0.488514698839      0.295659572195
   2090.203869863880      0.250187185897      0.536079105501      0.306748676799
   2090.225479770035      0.293093611939      0.574900934654      0.323975294771
   2090.247089676190      0.369751287367      0.574899873034      0.361297444642
   2090.268699582345      0.451728301324      0.526970156874      0.409594502185
   2090.290309488500      0.508995149778      0.448031807070      0.436362450044
   2090.311919394654      0.522805398272      0.360341353506      0.420737885346
   2090.333529300809      0.503715073155      0.282216295827      0.381628079050
   2090.355139206964      0.487279138471      0.229429479395      0.359802104491
   2090.376749113118      0.494794037287      0.208954853672      0.375211765365
   2090.398359019273      0.516590735277      0.213801292383      0.409496528638
   2090.419968925428      0.534940748101      0.230292635176      0.432696328063
```

In the strongest row the mean of xx, yy and zz is 0.464, so before any further broadening σ = 2090.3 eV × (0.464/200000) × 2769 Å³/(ħc = 1973.3 eV Å) = 0.681 Mb, as 1 Å² is 100 Mb. The table's scale differs from the bands' by a constant, and on theirs that row is at 6.17 eV.

With the PAW file's arbitrary constant, the hole changes the energy by (-3783.865) − (-3852.570) = 68.704 eV, and the lowest empty level is at 4.599 eV, with the Fermi level at 4.600. So on the scale with that constant, which isn't the photon's energy, the transitions begin at 68.703 eV. This site stands for P1, P2, P3, P4, P5, P6.

A hole in P8's 1s shell, on a 3×3×2 mesh. The settings with the hole are below, and then the last cycles without it and with it.

```
ENCUT = 450
LREAL = Auto
NBANDS = 244
ISMEAR = 0
SIGMA = 0.1
METAGGA = R2SCAN
ICORELEVEL = 2
CLNT = 1
CLN = 1
CLL = 0
CLZ = 1
NELECT = 417.0

       N       E                     dE             d eps       ncg     rms          rms(c)
DAV:   8    -0.385264969649E+04   -0.13817E-03   -0.16664E-03  7140   0.667E-02    0.240E-01
DAV:   9    -0.385264968758E+04    0.89033E-05   -0.73113E-05  3405   0.167E-02
   1 F= -.38526497E+04 E0= -.38525715E+04  d E =-.156286E+00
the core state eigenenergies are
   1-  1s  -2103.2730  2s   -172.8805  2p   -123.0840

       N       E                     dE             d eps       ncg     rms          rms(c)
DAV:  21    -0.378432235965E+04   -0.15365E-03   -0.68253E-04  5715   0.444E-02    0.201E-01
DAV:  22    -0.378432235191E+04    0.77376E-05   -0.68759E-05  3390   0.144E-02
   1 F= -.37843224E+04 E0= -.37842410E+04  d E =-.162759E+00
```

The transitions use 1800 bands on a 3×3×3 mesh, and are amplified 200000 times. These are VASP's rows round the strongest, with the energy in eV on its own scale and ε₂ along xx, yy and zz, cut of the off-diagonal columns, which aren't used:

```
   2089.494173813995      0.786925625385      0.242559289248      0.213589430071
   2089.515773150471      0.698570916997      0.241335838000      0.239416700965
   2089.537372486947      0.629574778147      0.251562760365      0.275821223564
   2089.558971823424      0.615121882699      0.265949552208      0.296715188670
   2089.580571159900      0.670506050761      0.281945709705      0.299072257544
   2089.602170496376      0.781529524815      0.303754567313      0.297264901196
   2089.623769832853      0.859541644313      0.333865343523      0.295431352840
   2089.645369169329      0.812171439990      0.371051124743      0.292543607566
   2089.666968505805      0.658218576613      0.407834762303      0.296719783167
   2089.688567842281      0.489961500413      0.432976411490      0.313894583960
   2089.710167178758      0.363003720768      0.438640876151      0.332381358668
   2089.731766515234      0.279197183664      0.412635412217      0.325067936442
   2089.753365851710      0.227870074995      0.345705522582      0.278082641806
```

In the strongest row the mean of xx, yy and zz is 0.496, so before any further broadening σ = 2089.6 eV × (0.496/200000) × 2769 Å³/(ħc = 1973.3 eV Å) = 0.728 Mb, as 1 Å² is 100 Mb. The table's scale differs from the bands' by a constant, and on theirs that row is at 5.51 eV.

With the PAW file's arbitrary constant, the hole changes the energy by (-3784.241) − (-3852.572) = 68.331 eV, and the lowest empty level is at 4.601 eV, with the Fermi level at 4.600. So on the scale with that constant, which isn't the photon's energy, the transitions begin at 68.332 eV. This site stands for P7, P8.

## TlPo, a competing phase

Within 0.02 Å its space group is Cc, and its cell of 16 atoms has these vectors in Å, which fix x, y and z: a₁ = (-2.7528, 0.0000, 5.7413); a₂ = (7.3483, -6.6140, -0.0277); a₃ = (7.3483, 6.6140, -0.0277). Each atom's number in VASP's tables for this cell (a supercell has its own), its site and its fractional coordinates are:

```
  1 Tl1   0.27935 0.84494 0.69295
  2 Tl2   0.72031 0.15371 0.30582
  3 Tl3   0.57890 0.30569 0.84620
  4 Tl4   0.42235 0.69342 0.15417
  5 Tl1   0.77935 0.69295 0.84494
  6 Tl4   0.92235 0.15417 0.69342
  7 Tl3   0.07890 0.84621 0.30569
  8 Tl2   0.22031 0.30582 0.15371
  9 Po1   0.74928 0.99888 0.00045
 10 Po1   0.24928 0.00045 0.99888
 11 Po2   0.99913 0.50025 0.49912
 12 Po2   0.49913 0.49912 0.50025
 13 Po3   0.32321 0.16271 0.50082
 14 Po3   0.82321 0.50082 0.16271
 15 Po4   0.17465 0.50012 0.83746
 16 Po4   0.67465 0.83746 0.50012
```

| Site | Atoms in the cell | Neighbours (within 1.2 times either atom's nearest, as they are or scaled by covalent radii, with no atom but hydrogen between; a cation among anions lists only those) |
| --- | --- | --- |
| Tl1 | 2 | 7 Po at 3.48–3.70 Å |
| Tl2 | 2 | 7 Po at 3.47–3.71 Å |
| Tl3 | 2 | 7 Po at 3.48–3.71 Å |
| Tl4 | 2 | 7 Po at 3.47–3.71 Å |
| Po1 | 2 | 2 Po at 3.18 Å; 8 Tl at 3.55–3.62 Å |
| Po2 | 2 | 4 Po at 3.15–3.18 Å; 4 Tl at 3.70–3.71 Å |
| Po3 | 2 | 1 Po at 3.15 Å; 8 Tl at 3.48–3.70 Å |
| Po4 | 2 | 1 Po at 3.16 Å; 8 Tl at 3.47–3.68 Å |

Its holes are made in a supercell of 48 atoms, in which a hole's images lie at least 13.2 Å away. It has no gap, so the electron stays in the cell, at the Fermi level.

## Po, a competing phase

Within 0.02 Å its space group is P3221, and its cell of 3 atoms has these vectors in Å, which fix x, y and z: a₁ = (3.9586, -2.2830, 0.0074); a₂ = (3.9586, 2.2830, 0.0074); a₃ = (-0.0064, 0.0000, 6.2447). Each atom's number in VASP's tables for this cell (a supercell has its own), its site and its fractional coordinates are:

```
  1 Po1   0.00003 0.71466 0.66682
  2 Po1   0.28534 0.99997 0.33318
  3 Po1   0.71469 0.28531 0.00000
```

| Site | Atoms in the cell | Neighbours (within 1.2 times either atom's nearest, as they are or scaled by covalent radii, with no atom but hydrogen between; a cation among anions lists only those) |
| --- | --- | --- |
| Po1 | 3 | 2 Po at 3.07 Å; 4 Po at 3.53 Å |

Its holes are made in a supercell of 36 atoms, in which a hole's images lie at least 11.1 Å away. It is taken as a metal, so the electron stays in the cell.

## P, a competing phase

Within 0.02 Å its space group is P-1, and its cell of 84 atoms has these vectors in Å, which fix x, y and z: a₁ = (9.1385, -0.0018, -0.0055); a₂ = (0.0013, 9.2222, 0.0351); a₃ = (-0.0097, 2.9229, 21.9489). Each atom's number in VASP's tables for this cell (a supercell has its own), its site and its fractional coordinates are:

```
  1 P1    0.59527 0.79500 0.95485
  2 P2    0.59403 0.70520 0.54543
  3 P1    0.40527 0.20488 0.04532
  4 P2    0.40476 0.29441 0.45492
  5 P3    0.96820 0.94358 0.88243
  6 P4    0.96740 0.55702 0.61743
  7 P3    0.03264 0.05639 0.11761
  8 P4    0.03172 0.44343 0.38244
  9 P5    0.09112 0.29598 0.95409
 10 P6    0.08991 0.20407 0.54566
 11 P5    0.90974 0.70382 0.04565
 12 P6    0.90948 0.79581 0.45405
 13 P7    0.17582 0.57439 0.83163
 14 P8    0.17528 0.92650 0.66839
 15 P7    0.82456 0.42619 0.16834
 16 P8    0.82416 0.07451 0.33177
 17 P9    0.35561 0.52323 0.96610
 18 P10   0.35438 0.97642 0.53387
 19 P9    0.64503 0.47654 0.03377
 20 P10   0.64476 0.02288 0.46620
 21 P11   0.35391 0.74940 0.83340
 22 P12   0.35293 0.75101 0.66676
 23 P11   0.64660 0.25099 0.16667
 24 P12   0.64606 0.24946 0.33358
 25 P13   0.86265 0.28519 0.92532
 26 P14   0.86178 0.21516 0.57463
 27 P13   0.13804 0.71467 0.07465
 28 P14   0.13784 0.78495 0.42535
 29 P15   0.05295 0.13095 0.81982
 30 P16   0.05318 0.36975 0.67989
 31 P15   0.94736 0.86895 0.18003
 32 P16   0.94710 0.63091 0.31976
 33 P17   0.61218 0.02696 0.82738
 34 P18   0.61188 0.47253 0.67260
 35 P17   0.38849 0.97253 0.17273
 36 P18   0.38750 0.52683 0.32770
 37 P19   0.79967 0.88029 0.81907
 38 P20   0.79925 0.61927 0.68108
 39 P19   0.20109 0.11926 0.18111
 40 P20   0.20008 0.38033 0.31908
 41 P21   0.72261 0.69279 0.88297
 42 P22   0.72161 0.80707 0.61742
 43 P21   0.27790 0.30692 0.11723
 44 P22   0.27743 0.19258 0.38284
 45 P23   0.48614 0.41947 0.89504
 46 P24   0.48556 0.08039 0.60481
 47 P23   0.51419 0.58060 0.10469
 48 P24   0.51411 0.91934 0.39504
 49 P25   0.12975 0.53145 0.93159
 50 P26   0.12866 0.96864 0.56841
 51 P25   0.87085 0.46841 0.06838
 52 P26   0.87056 0.03130 0.43173
 53 P27   0.89877 0.31333 0.82621
 54 P28   0.89910 0.18713 0.67369
 55 P27   0.10146 0.68646 0.17373
 56 P28   0.10133 0.81326 0.32624
 57 P29   0.55134 0.60727 0.82828
 58 P30   0.55044 0.89294 0.67188
 59 P29   0.44922 0.39314 0.17170
 60 P30   0.44875 0.10724 0.32828
 61 P31   0.21961 0.19295 0.88267
 62 P32   0.21909 0.30763 0.61685
 63 P31   0.78111 0.80749 0.11687
 64 P32   0.78067 0.69289 0.38260
 65 P33   0.32131 0.38014 0.82649
 66 P34   0.32111 0.12073 0.67323
 67 P33   0.67908 0.62062 0.17309
 68 P34   0.67875 0.88020 0.32649
 69 P35   0.84127 0.04669 0.95379
 70 P36   0.84030 0.45370 0.54609
 71 P35   0.15949 0.95321 0.04628
 72 P36   0.15879 0.54640 0.45389
 73 P37   0.36449 0.75946 0.93393
 74 P38   0.36326 0.74035 0.56628
 75 P37   0.63607 0.24048 0.06618
 76 P38   0.63558 0.25917 0.43412
 77 P39   0.67852 0.25397 0.79866
 78 P40   0.67872 0.24559 0.70125
 79 P39   0.32175 0.74553 0.20138
 80 P40   0.32156 0.75393 0.29879
 81 P41   0.60977 0.03127 0.92630
 82 P42   0.60897 0.46883 0.57366
 83 P41   0.39095 0.96858 0.07380
 84 P42   0.39027 0.53081 0.42660
```

| Site | Atoms in the cell | Neighbours (within 1.2 times either atom's nearest, as they are or scaled by covalent radii, with no atom but hydrogen between; a cation among anions lists only those) |
| --- | --- | --- |
| P1 | 2 | 3 P at 2.19–2.28 Å |
| P2 | 2 | 3 P at 2.19–2.28 Å |
| P3 | 2 | 3 P at 2.20–2.27 Å |
| P4 | 2 | 3 P at 2.20–2.27 Å |
| P5 | 2 | 3 P at 2.19–2.28 Å |
| P6 | 2 | 3 P at 2.19–2.28 Å |
| P7 | 2 | 3 P at 2.24–2.30 Å |
| P8 | 2 | 3 P at 2.24–2.30 Å |
| P9 | 2 | 3 P at 2.20–2.29 Å |
| P10 | 2 | 3 P at 2.20–2.29 Å |
| P11 | 2 | 3 P at 2.24–2.30 Å |
| P12 | 2 | 3 P at 2.24–2.30 Å |
| P13 | 2 | 3 P at 2.19–2.21 Å |
| P14 | 2 | 3 P at 2.19–2.21 Å |
| P15 | 2 | 3 P at 2.19–2.21 Å |
| P16 | 2 | 3 P at 2.19–2.21 Å |
| P17 | 2 | 3 P at 2.19–2.21 Å |
| P18 | 2 | 3 P at 2.19–2.21 Å |
| P19 | 2 | 3 P at 2.20–2.21 Å |
| P20 | 2 | 3 P at 2.20–2.21 Å |
| P21 | 2 | 3 P at 2.19–2.28 Å |
| P22 | 2 | 3 P at 2.19–2.28 Å |
| P23 | 2 | 3 P at 2.20–2.29 Å |
| P24 | 2 | 3 P at 2.20–2.29 Å |
| P25 | 2 | 3 P at 2.19–2.24 Å |
| P26 | 2 | 3 P at 2.19–2.24 Å |
| P27 | 2 | 3 P at 2.19–2.21 Å |
| P28 | 2 | 3 P at 2.19–2.21 Å |
| P29 | 2 | 3 P at 2.19–2.24 Å |
| P30 | 2 | 3 P at 2.19–2.24 Å |
| P31 | 2 | 3 P at 2.19–2.28 Å |
| P32 | 2 | 3 P at 2.19–2.28 Å |
| P33 | 2 | 3 P at 2.19–2.25 Å |
| P34 | 2 | 3 P at 2.19–2.25 Å |
| P35 | 2 | 3 P at 2.21–2.27 Å |
| P36 | 2 | 3 P at 2.21–2.27 Å |
| P37 | 2 | 3 P at 2.19–2.24 Å |
| P38 | 2 | 3 P at 2.19–2.24 Å |
| P39 | 2 | 3 P at 2.17–2.19 Å |
| P40 | 2 | 3 P at 2.17–2.19 Å |
| P41 | 2 | 3 P at 2.19–2.21 Å |
| P42 | 2 | 3 P at 2.19–2.21 Å |

Its holes are made in a supercell of 84 atoms, in which a hole's images lie at least 9.1 Å away. The electron leaves the cell, whose charge a uniform background cancels.

With this electronic permittivity, from r²SCAN for independent particles, the images' energy is 0.111 eV.

```
  frequency dependent      REAL DIELECTRIC FUNCTION (independent particle, no local field effects) density-density
     E(ev)        X           Y           Z
  ------------------------------------------------
    0.000000    9.535391    9.513997    8.789945
```

Only the diagonal is shown and used.

A hole in P24's 1s shell, on a 3×3×1 mesh. The settings with the hole are below, and then the last cycles without it and with it.

```
ENCUT = 450
LREAL = Auto
NBANDS = 223
ISMEAR = 0
SIGMA = 0.03
METAGGA = R2SCAN
ICORELEVEL = 2
CLNT = 1
CLN = 1
CLL = 0
CLZ = 1
NELECT = 420.0

       N       E                     dE             d eps       ncg     rms          rms(c)
DAV:   5    -0.755824557366E+03    0.63941E-04   -0.20518E-03  2920   0.907E-02    0.316E-01
DAV:   6    -0.755824598728E+03   -0.41362E-04   -0.29033E-04  1528   0.396E-02
   1 F= -.75582460E+03 E0= -.75582460E+03  d E =-.378773E-17
the core state eigenenergies are
   1-  1s  -2103.3119  2s   -172.8873  2p   -123.0932

       N       E                     dE             d eps       ncg     rms          rms(c)
DAV:  17    -0.691440778833E+03   -0.20282E-03   -0.34686E-03  2400   0.103E-01    0.273E-01
DAV:  18    -0.691440795534E+03   -0.16702E-04   -0.20712E-04  1440   0.382E-02
   1 F= -.69144080E+03 E0= -.69144080E+03  d E =-.117343E-14
```

The transitions use 1248 bands on a 3×3×1 mesh, and are amplified 200000 times. These are VASP's rows round the strongest, with the energy in eV on its own scale and ε₂ along xx, yy and zz, cut of the off-diagonal columns, which aren't used:

```
   2089.337485565926      2.104680183272      2.852377866307      0.297692294601
   2089.359238294182      1.666935360587      2.026812042795      0.528602220883
   2089.380991022437      1.340327065235      1.550589703152      1.046693677654
   2089.402743750692      1.413984114740      1.667601084970      1.870559131191
   2089.424496478947      1.829867807608      1.986089193298      2.788113534475
   2089.446249207203      2.320415667524      2.089834164475      3.432095323305
   2089.468001935458      2.488599508233      1.906279227890      3.455412391406
   2089.489754663713      2.131848568883      1.561741221728      2.818609700641
   2089.511507391968      1.564472830637      1.237792643387      1.947537300662
   2089.533260120224      1.232582560519      1.069185221764      1.340617929599
   2089.555012848479      1.153547871883      0.966489412433      1.051124019688
   2089.576765576734      1.072927043612      0.745592788310      0.854569885557
   2089.598518304989      0.896614984286      0.430709205310      0.734906945185
```

In the strongest row the mean of xx, yy and zz is 2.62, so before any further broadening σ = 2089.5 eV × (2.62/200000) × 1849 Å³/(ħc = 1973.3 eV Å) = 2.56 Mb, as 1 Å² is 100 Mb. The table's scale differs from the bands' by a constant, and on theirs that row is at 5.35 eV.

With the PAW file's arbitrary constant, the hole changes the energy by (-691.441) − (-755.825) = 64.384 eV, and the lowest empty level is at 5.189 eV. So on the scale with that constant, which isn't the photon's energy, the transitions begin at 69.573 eV. This site stands for P7, P8, P9, P10, P17, P18, P23, P24, P25, P26, P33, P34, P35, P36, P37, P38.

A hole in P39's 1s shell, on a 3×3×1 mesh. The settings with the hole are below, and then the last cycles without it and with it.

```
ENCUT = 450
LREAL = Auto
NBANDS = 223
ISMEAR = 0
SIGMA = 0.03
METAGGA = R2SCAN
ICORELEVEL = 2
CLNT = 1
CLN = 1
CLL = 0
CLZ = 1
NELECT = 420.0

       N       E                     dE             d eps       ncg     rms          rms(c)
DAV:   5    -0.755822545075E+03    0.66681E-04   -0.20600E-03  2904   0.906E-02    0.318E-01
DAV:   6    -0.755822583614E+03   -0.38540E-04   -0.29894E-04  1528   0.408E-02
   1 F= -.75582258E+03 E0= -.75582258E+03  d E =-.779720E-19
the core state eigenenergies are
   1-  1s  -2103.5042  2s   -173.0954  2p   -123.2997

       N       E                     dE             d eps       ncg     rms          rms(c)
DAV:  17    -0.691294121303E+03   -0.51811E-03   -0.53752E-03  2400   0.126E-01    0.215E-01
DAV:  18    -0.691294133664E+03   -0.12361E-04   -0.27147E-04  1640   0.472E-02
   1 F= -.69129413E+03 E0= -.69129413E+03  d E =-.270702E-18
```

The transitions use 1248 bands on a 3×3×1 mesh, and are amplified 200000 times. These are VASP's rows round the strongest, with the energy in eV on its own scale and ε₂ along xx, yy and zz, cut of the off-diagonal columns, which aren't used:

```
   2089.599995670681      0.205812383630      0.311038981349      0.755128565273
   2089.621737493643      0.459756443178      0.673131598776      1.580969079385
   2089.643479316605      0.780192022115      1.093155985039      2.608945185304
   2089.665221139567      1.039135119282      1.397275661855      3.560960655677
   2089.686962962528      1.149256368516      1.519345121586      4.219664506746
   2089.708704785491      1.199360172665      1.591375824197      4.550274874198
   2089.730446608452      1.358082661378      1.768117744364      4.525312991585
   2089.752188431415      1.587528011867      1.997038945232      3.983829505200
   2089.773930254376      1.660910214854      2.105346404686      2.948035694133
   2089.795672077338      1.500606174523      2.024095946504      1.804606098176
   2089.817413900300      1.230626005585      1.768546346346      0.938493244270
   2089.839155723262      0.941252190228      1.371732038356      0.438138720544
   2089.860897546224      0.661837962762      0.955737616224      0.207847592329
```

In the strongest row the mean of xx, yy and zz is 2.55, so before any further broadening σ = 2089.7 eV × (2.55/200000) × 1849 Å³/(ħc = 1973.3 eV Å) = 2.5 Mb, as 1 Å² is 100 Mb. The table's scale differs from the bands' by a constant, and on theirs that row is at 5.61 eV.

With the PAW file's arbitrary constant, the hole changes the energy by (-691.294) − (-755.823) = 64.528 eV, and the lowest empty level is at 5.160 eV. So on the scale with that constant, which isn't the photon's energy, the transitions begin at 69.689 eV. This site stands for P1, P2, P3, P4, P5, P6, P11, P12, P13, P14, P15, P16, P19, P20, P21, P22, P27, P28, P29, P30, P31, P32, P39, P40, P41, P42.

## The spectra

Each is the mean over directions and sites, broadened by a Gaussian of 0.7 eV and a Lorentzian of 0.4 eV. Energies are counted from where the reference's curve first reaches half its greatest height. Two crystals' maxima need not be the same features. So the reference's whole curve is moved, in steps of 0.01 eV up to 4 either way, and scaled, until it fits the other best by least squares, leaving out the last 4 eV. The misfit is the root mean square of what is left, as a share of the curve's own, and the shift is given only where that is under 15%. Transitions are kept up to 20 eV above the lowest empty level, or until bands run out, so an edge with weak low states ends soon after its main peak. A charged cell's images would raise a tightly bound final state by their energy and lower a free one by as much, so they aren't corrected for. The error bar is the largest of the difference between two crystals' image energies, the fit's own uncertainty, taken as half the range of shifts whose misfit is within a tenth of the best, and the spectra's step of 0.05 eV. Tl's edge in TlPPo3 wasn't calculated. Po's edge in TlPPo3 wasn't calculated. In S2 these sites' edges stand in for their element's other sites: P5 and P8 (of 8 sites).

### P

The curves' zero, the half height of P's, lies at 69.46 eV on the scale with the file's constant. The cross-sections are in Mb per atom.

| Energy (eV) | TlPPo3 (S2) | P |
| --- | --- | --- |
| -4.10 | 0.00314 | 0.00306 |
| -3.85 | 0.00371 | 0.00359 |
| -3.60 | 0.00433 | 0.00418 |
| -3.35 | 0.00506 | 0.00486 |
| -3.10 | 0.00596 | 0.00566 |
| -2.85 | 0.00706 | 0.00662 |
| -2.60 | 0.00843 | 0.00778 |
| -2.35 | 0.0102 | 0.00923 |
| -2.10 | 0.0127 | 0.0111 |
| -1.85 | 0.0165 | 0.0135 |
| -1.60 | 0.023 | 0.0169 |
| -1.35 | 0.0348 | 0.0217 |
| -1.10 | 0.0557 | 0.0294 |
| -0.85 | 0.0903 | 0.0435 |
| -0.60 | 0.143 | 0.0736 |
| -0.35 | 0.214 | 0.141 |
| -0.10 | 0.297 | 0.268 |
| +0.15 | 0.377 | 0.431 |
| +0.40 | 0.432 | 0.562 |
| +0.65 | 0.461 | 0.61 |
| +0.90 | 0.472 | 0.576 |
| +1.15 | 0.468 | 0.504 |
| +1.40 | 0.448 | 0.438 |
| +1.65 | 0.411 | 0.39 |
| +1.90 | 0.367 | 0.357 |
| +2.15 | 0.327 | 0.331 |
| +2.40 | 0.301 | 0.309 |
| +2.65 | 0.286 | 0.29 |
| +2.90 | 0.27 | 0.273 |
| +3.15 | 0.247 | 0.258 |
| +3.40 | 0.216 | 0.245 |
| +3.65 | 0.184 | 0.231 |
| +3.90 | 0.157 | 0.215 |
| +4.15 | 0.14 | 0.196 |
| +4.40 | 0.13 | 0.175 |
| +4.65 | 0.123 | 0.155 |
| +4.90 | 0.116 | 0.139 |
| +5.15 | 0.111 | 0.129 |
| +5.40 | 0.113 | 0.124 |
| +5.65 | 0.119 | 0.121 |
| +5.90 | 0.127 | 0.119 |
| +6.15 | 0.132 | 0.117 |
| +6.40 | 0.133 | 0.117 |
| +6.65 | 0.132 | 0.119 |
| +6.90 | 0.131 | 0.124 |
| +7.15 | 0.132 | 0.131 |
| +7.40 | 0.135 | 0.141 |
| +7.65 | 0.138 | 0.152 |
| +7.90 | 0.14 | 0.157 |
| +8.15 | 0.14 | 0.157 |
| +8.40 | 0.139 | 0.154 |
| +8.65 | 0.137 | 0.151 |
| +8.90 | 0.135 | 0.15 |
| +9.15 | 0.132 | 0.153 |
| +9.40 | 0.13 | 0.157 |
| +9.65 | 0.128 | 0.159 |
| +9.90 | 0.129 | 0.158 |
| +10.15 | 0.133 | 0.156 |
| +10.40 | 0.139 | 0.154 |
| +10.65 | 0.145 | 0.153 |
| +10.90 | 0.15 | 0.155 |
| +11.15 | 0.154 | 0.158 |
| +11.40 | 0.156 | 0.161 |
| +11.65 | 0.158 | 0.166 |
| +11.90 | 0.16 | 0.172 |
| +12.15 | 0.16 | 0.179 |
| +12.40 | 0.159 | 0.18 |
| +12.65 | 0.158 | 0.175 |
| +12.90 | 0.158 | 0.169 |
| +13.15 | 0.159 | 0.164 |
| +13.40 | 0.16 | 0.163 |
| +13.65 | 0.161 | 0.163 |
| +13.90 | 0.162 | 0.163 |
| +14.15 | 0.162 | 0.162 |
| +14.40 | 0.16 | 0.16 |
| +14.65 | 0.157 | 0.159 |
| +14.90 | 0.154 | 0.16 |
| +15.15 | 0.151 | 0.163 |
| +15.40 | 0.148 | 0.167 |
| +15.65 | 0.147 | 0.171 |
| +15.90 | 0.148 | 0.175 |
| +16.15 | 0.152 | 0.176 |
| +16.40 | 0.156 | 0.173 |
| +16.65 | 0.16 | 0.168 |
| +16.90 | 0.162 | 0.165 |
| +17.15 | 0.163 | 0.164 |
| +17.40 | 0.164 | 0.161 |
| +17.65 | 0.164 | 0.156 |
| +17.90 |  | 0.152 |
| +18.15 |  | 0.151 |
| +18.40 |  | 0.151 |
| +18.65 |  | 0.15 |
| +18.90 |  | 0.15 |

| Element | Phase | Fitted shift (eV) | The fit's uncertainty (eV) | Difference of image energies (eV) |
| --- | --- | --- | --- | --- |
| P | TlPPo3 (S2) | -0.04 | 0.12 | 0.11 |

| Element | Phase | Reference | Up to five most prominent maxima, in eV (height in Mb) | Misfit to the reference (%) | Shift that aligns them (eV) |
| --- | --- | --- | --- | --- | --- |
| P | TlPPo3 (S2) | P | +1.0 (0.472), +13.9 (0.162) | 13.5 | -0.04 ± 0.12 |
| P | P | P | +0.7 (0.61), +12.3 (0.18) | the reference |  |

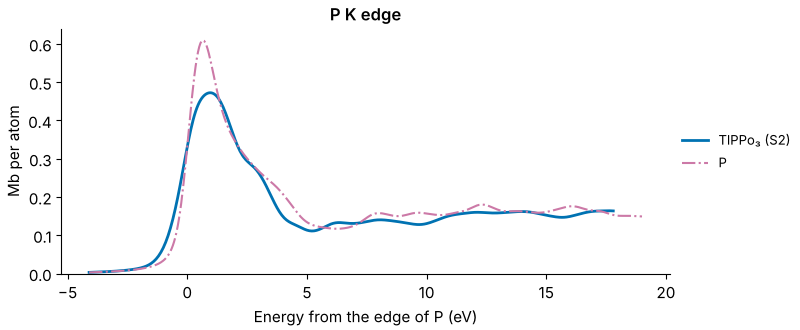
The K edges of a powder of TlPPo3 (S2) and of its competing phases, with a whole core hole, in r²SCAN. Lines are broadened by a Gaussian of 0.7 eV and a Lorentzian of 0.4 eV. The hole's lifetime isn't included, and would blur a heavy element's edge much more.

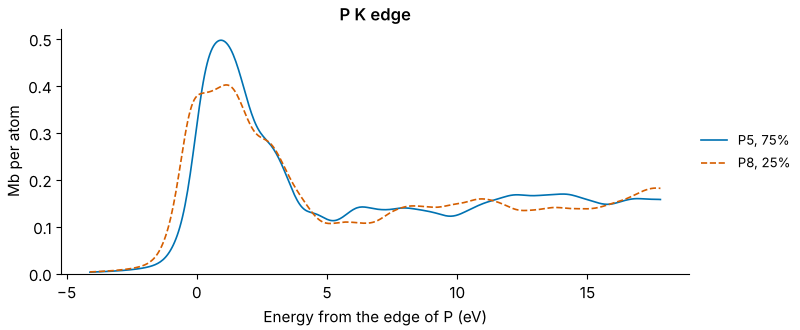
The K edges of single sites of TlPPo3 (S2), each with the share of the element's atoms that it stands for.

## Wall times

Each is the whole time from the start to the converged result. Like runs can differ several times over from one machine to another.

```
VASP, r²SCAN, ground state, a hole in P5's 1s and its K edge, TlPPo3 (S2), 80 atoms, 450 eV, 3×3×2 k-points, then 1800 bands on 3×3×3: 62.9 min on 60 virtual CPU cores (Intel(R) Xeon(R) Processor)
VASP, r²SCAN, ground state, a hole in P8's 1s and its K edge, TlPPo3 (S2), 80 atoms, 450 eV, 3×3×2 k-points, then 1800 bands on 3×3×3: 74.1 min on 60 virtual CPU cores (AMD EPYC)
VASP, r²SCAN, ground state, a hole in P24's 1s and its K edge, P, 84 atoms, 450 eV, 3×3×1 k-points, then 1248 bands on 3×3×1: 34.1 min on 16 virtual CPU cores (AMD EPYC)
VASP, r²SCAN, ground state, a hole in P39's 1s and its K edge, P, 84 atoms, 450 eV, 3×3×1 k-points, then 1248 bands on 3×3×1: 30.9 min on 16 virtual CPU cores (AMD EPYC)
```
